# The melt: density, structure, diffusion and viscosity: K2Rb2AgHgAs6S18, polymorph F1

The nominal charges in K2Rb2AgHgAs6S18 are K +1, Rb +1, Ag +1, Hg +1, As +5 and S -2.

Classical molecular dynamics of the melt in a learned interatomic potential, with diffusion from mean squared displacements and viscosity from the Green–Kubo relation. A melt has no memory of a polymorph, so this holds for the composition. The box holds 360 atoms for 82 ps, so the melt cannot part into two liquids or lose a gas as a real one might, and diffusion in so small a box is somewhat too slow. The nuclei are classical, and the potential has no explicit electrons.

A box of 360 atoms was melted at 1433 K and drawn out into a cube. Copies were run at 1.05, 1.2 and 1.35 times 980 K, from which a slab of polymorph F1 showed signs of melting beside its melt in the runs on the crystal. The melting point may lie well below that. Each settled for 12 ps and was measured for 20 ps at zero pressure, and then ran for 50 ps at its mean volume with a weak thermostat. The time step was 3 fs.

A run is left out if it swelled to over 2.5 times the volume of the crystal at rest, as when something boils off, or if its volume drifted steadily by over 6% from the first three tenths of the measured stretch to the last three. So is any run hotter than one that swelled.

| T (K) | Volume over the crystal's | Drift (%) | Kept |
| --- | --- | --- | --- |
| 1030 | 1.25 ± 0.01 | -0.9 | yes |
| 1180 | 1.29 ± 0.02 | 1.9 | yes |
| 1320 | 1.35 ± 0.03 | -2.2 | yes |

## Density and heat capacity

The enthalpy is measured from the crystal at rest, whose volume is 26.34 Å³ per atom. Errors are from five blocks, and are doubled, since a melt's blocks are correlated. The density is 1.66054 × 52.807/V, where 52.807 is the mean atomic mass.

| T set (K) | T found (K) | Enthalpy (meV/atom) | V (Å³/atom) | Density (g/cm³) |
| --- | --- | --- | --- | --- |
| 1030 | 1027 | 366.5 ± 3.8 | 32.84 ± 0.16 | 2.670 ± 0.013 |
| 1180 | 1181 | 427.4 ± 4.0 | 34.03 ± 0.47 | 2.577 ± 0.036 |
| 1320 | 1337 | 494.3 ± 11.9 | 35.47 ± 0.84 | 2.472 ± 0.059 |

A melt that is still settling, or boiling, shows a drift. These are successive tenths of each measured stretch, as the enthalpy and V.

| Tenth | 1030 K | 1180 K | 1320 K |
| --- | --- | --- | --- |
| 1 | 373.2, 33.07 | 431.6, 34.54 | 492.3, 34.72 |
| 2 | 370.2, 32.79 | 429.5, 34.07 | 492.7, 35.06 |
| 3 | 367.6, 32.91 | 418.1, 33.35 | 503.0, 36.04 |
| 4 | 371.8, 33.13 | 425.3, 33.54 | 497.1, 36.28 |
| 5 | 360.5, 33.11 | 427.8, 33.49 | 494.8, 36.42 |
| 6 | 363.8, 32.75 | 436.9, 33.78 | 505.7, 36.39 |
| 7 | 364.9, 32.82 | 421.7, 33.63 | 513.2, 36.23 |
| 8 | 367.3, 32.65 | 426.5, 34.37 | 500.0, 35.28 |
| 9 | 358.8, 32.90 | 425.4, 35.05 | 474.8, 34.14 |
| 10 | 366.5, 32.28 | 431.1, 34.46 | 469.6, 34.13 |

A straight line's slope is Σ (T − T̄) y / Σ (T − T̄)², with the temperatures found, and its error is from the points' errors or their scatter, whichever is larger. With y = ln V the expansion is 11.93/48051 = 248 ± 78 × 10⁻⁶/K, and with y the enthalpy the heat capacity is 19820/48051 = 0.4125 meV/K per atom, or 4.79 ± 0.47 k.

## Structure

g(r) is the density of one element's atoms at a distance r from another's, over their mean density. It was gathered in steps of 0.05 Å, and is printed in steps of 0.1 Å from the first that isn't empty.

At 1030 K:

| r (Å) | S–S | S–K | S–As | S–Rb | S–Ag | S–Hg | K–K | K–As | K–Rb | K–Ag | K–Hg | As–As | As–Rb | As–Ag | As–Hg | Rb–Rb | Rb–Ag | Rb–Hg | Ag–Ag | Ag–Hg | Hg–Hg |
| --- | --- | --- | --- | --- | --- | --- | --- | --- | --- | --- | --- | --- | --- | --- | --- | --- | --- | --- | --- | --- | --- |
| 1.85 | 0.07 | 0 | 0 | 0 | 0 | 0 | 0 | 0 | 0 | 0 | 0 | 0 | 0 | 0 | 0 | 0 | 0 | 0 | 0 | 0 | 0 |
| 1.95 | 1.09 | 0 | 0.18 | 0 | 0 | 0 | 0 | 0 | 0 | 0 | 0 | 0 | 0 | 0 | 0 | 0 | 0 | 0 | 0 | 0 | 0 |
| 2.05 | 2.66 | 0 | 1.84 | 0 | 0.01 | 0 | 0 | 0 | 0 | 0 | 0 | 0 | 0 | 0 | 0 | 0 | 0 | 0 | 0 | 0 | 0 |
| 2.15 | 1.73 | 0 | 5.22 | 0 | 0.14 | 0.26 | 0 | 0 | 0 | 0 | 0 | 0 | 0 | 0 | 0 | 0 | 0 | 0 | 0 | 0 | 0 |
| 2.25 | 0.49 | 0 | 7.19 | 0 | 1.27 | 1.70 | 0 | 0 | 0 | 0 | 0 | 0 | 0 | 0 | 0 | 0 | 0 | 0 | 0 | 0 | 0 |
| 2.35 | 0.09 | 0 | 5.48 | 0 | 3.20 | 4.48 | 0 | 0 | 0 | 0 | 0 | 0.01 | 0 | 0.02 | 0 | 0 | 0 | 0 | 0 | 0 | 0 |
| 2.45 | 0.02 | 0 | 2.88 | 0 | 3.97 | 4.52 | 0 | 0 | 0 | 0 | 0 | 0 | 0 | 0.06 | 0.01 | 0 | 0 | 0 | 0 | 0 | 0 |
| 2.55 | 0.01 | 0.03 | 1.19 | 0 | 3.51 | 3.01 | 0 | 0 | 0 | 0 | 0 | 0.02 | 0 | 0.16 | 0 | 0 | 0 | 0 | 0.32 | 0.24 | 0 |
| 2.65 | 0.02 | 0.11 | 0.46 | 0.01 | 2.79 | 1.88 | 0 | 0 | 0 | 0 | 0 | 0.02 | 0 | 0.34 | 0.02 | 0 | 0 | 0 | 0.60 | 0.29 | 0 |
| 2.75 | 0.05 | 0.42 | 0.28 | 0.05 | 1.80 | 1.30 | 0 | 0 | 0 | 0.03 | 0 | 0.07 | 0 | 0.56 | 0.11 | 0 | 0 | 0 | 0.27 | 0.47 | 0 |
| 2.85 | 0.11 | 0.96 | 0.25 | 0.27 | 1.39 | 0.94 | 0 | 0.02 | 0 | 0.09 | 0.03 | 0.15 | 0 | 0.81 | 0.17 | 0 | 0.03 | 0 | 0.76 | 1.83 | 0 |
| 2.95 | 0.24 | 1.77 | 0.31 | 0.79 | 1.11 | 0.83 | 0.03 | 0.08 | 0 | 0.24 | 0.12 | 0.36 | 0.02 | 0.96 | 0.35 | 0.03 | 0 | 0.03 | 0.36 | 1.24 | 0.47 |
| 3.05 | 0.50 | 2.25 | 0.45 | 1.37 | 0.91 | 0.85 | 0.03 | 0.22 | 0.01 | 0.36 | 0.14 | 0.58 | 0.09 | 1.54 | 0.50 | 0 | 0.36 | 0.08 | 0.77 | 1.22 | 0.45 |
| 3.15 | 0.85 | 2.41 | 0.61 | 2.00 | 0.79 | 0.79 | 0.03 | 0.30 | 0 | 0.47 | 0.21 | 0.86 | 0.19 | 1.69 | 0.95 | 0 | 0.44 | 0.10 | 0.73 | 1.65 | 0.92 |
| 3.25 | 1.27 | 2.58 | 0.77 | 2.30 | 0.81 | 0.95 | 0.02 | 0.51 | 0.02 | 0.83 | 0.27 | 1.21 | 0.38 | 1.89 | 1.55 | 0 | 0.41 | 0.32 | 0.19 | 2.18 | 0.97 |
| 3.35 | 1.55 | 2.31 | 0.95 | 2.38 | 0.84 | 1.00 | 0.02 | 0.60 | 0.05 | 0.96 | 0.57 | 1.36 | 0.57 | 2.18 | 1.71 | 0.05 | 0.46 | 0.32 | 0.65 | 1.88 | 1.00 |
| 3.45 | 1.78 | 1.99 | 0.98 | 2.33 | 0.85 | 1.01 | 0.15 | 0.84 | 0.10 | 1.20 | 0.71 | 1.58 | 0.76 | 2.30 | 2.14 | 0.02 | 0.67 | 0.52 | 0.61 | 1.77 | 1.29 |
| 3.55 | 1.71 | 1.77 | 0.97 | 2.16 | 0.85 | 1.05 | 0.12 | 1.07 | 0.09 | 1.51 | 0.94 | 1.50 | 0.92 | 2.56 | 2.47 | 0.10 | 0.96 | 0.69 | 1.14 | 2.61 | 1.22 |
| 3.65 | 1.56 | 1.57 | 0.87 | 1.90 | 0.89 | 1.02 | 0.31 | 1.29 | 0.18 | 1.27 | 0.91 | 1.42 | 1.10 | 2.49 | 2.60 | 0.12 | 1.20 | 0.73 | 0.54 | 1.81 | 1.08 |
| 3.75 | 1.32 | 1.45 | 0.80 | 1.66 | 0.93 | 1.03 | 0.42 | 1.51 | 0.22 | 1.55 | 1.06 | 1.41 | 1.28 | 2.42 | 2.15 | 0.16 | 1.37 | 1.15 | 0.74 | 1.79 | 1.10 |
| 3.85 | 1.13 | 1.29 | 0.71 | 1.48 | 0.83 | 0.87 | 0.33 | 1.69 | 0.34 | 1.58 | 0.94 | 1.13 | 1.55 | 2.20 | 1.83 | 0.14 | 1.22 | 1.04 | 0.70 | 2.01 | 0.97 |
| 3.95 | 1.01 | 1.12 | 0.65 | 1.31 | 0.81 | 0.89 | 0.46 | 1.64 | 0.40 | 1.51 | 1.01 | 1.00 | 1.60 | 1.70 | 1.65 | 0.31 | 1.60 | 1.15 | 1.45 | 1.19 | 1.26 |
| 4.05 | 0.91 | 1.09 | 0.65 | 1.24 | 0.83 | 0.83 | 0.44 | 1.87 | 0.52 | 1.40 | 1.19 | 0.86 | 1.69 | 1.65 | 1.47 | 0.30 | 1.08 | 1.49 | 0.75 | 1.31 | 0.38 |
| 4.15 | 0.88 | 0.93 | 0.64 | 1.11 | 0.86 | 0.71 | 0.66 | 1.86 | 0.69 | 1.34 | 1.39 | 0.74 | 1.84 | 1.34 | 0.87 | 0.42 | 1.30 | 1.43 | 0.36 | 1.38 | 0.66 |
| 4.25 | 0.86 | 0.87 | 0.64 | 1.05 | 0.81 | 0.77 | 0.83 | 1.92 | 0.88 | 1.50 | 1.18 | 0.71 | 1.89 | 1.10 | 0.85 | 0.38 | 1.44 | 1.51 | 0.63 | 1.25 | 0.46 |
| 4.35 | 0.87 | 0.94 | 0.68 | 1.00 | 0.75 | 0.77 | 0.67 | 1.80 | 0.72 | 1.37 | 1.59 | 0.67 | 1.85 | 1.02 | 0.95 | 0.57 | 1.06 | 1.63 | 0.54 | 1.01 | 0.49 |
| 4.45 | 0.88 | 0.91 | 0.68 | 0.93 | 0.80 | 0.80 | 0.97 | 1.77 | 1.02 | 1.30 | 1.35 | 0.61 | 1.97 | 0.96 | 0.67 | 0.74 | 1.35 | 1.92 | 0.67 | 1.20 | 0.47 |
| 4.55 | 0.91 | 0.83 | 0.74 | 0.91 | 0.77 | 0.85 | 1.02 | 1.69 | 0.96 | 1.50 | 1.30 | 0.70 | 1.66 | 0.88 | 0.87 | 0.46 | 1.51 | 1.55 | 0.50 | 0.97 | 0.60 |
| 4.65 | 0.92 | 0.87 | 0.75 | 0.93 | 0.87 | 0.88 | 0.96 | 1.62 | 0.94 | 1.34 | 1.19 | 0.70 | 1.65 | 0.78 | 0.69 | 0.76 | 1.18 | 1.56 | 0.72 | 1.40 | 0.29 |
| 4.75 | 0.92 | 0.86 | 0.78 | 0.89 | 0.95 | 0.86 | 0.98 | 1.58 | 1.08 | 1.55 | 1.30 | 0.66 | 1.63 | 0.80 | 0.71 | 0.96 | 1.09 | 1.61 | 0.82 | 0.82 | 0.27 |
| 4.85 | 0.94 | 0.88 | 0.83 | 0.93 | 0.89 | 0.89 | 0.94 | 1.67 | 1.06 | 1.31 | 1.37 | 0.78 | 1.64 | 0.76 | 0.71 | 0.85 | 1.22 | 1.54 | 0.92 | 1.20 | 0.70 |
| 4.95 | 0.98 | 0.86 | 0.89 | 0.87 | 0.87 | 0.96 | 1.11 | 1.46 | 1.18 | 1.32 | 1.41 | 0.73 | 1.53 | 0.81 | 0.68 | 0.85 | 1.26 | 1.64 | 0.55 | 1.03 | 0.92 |
| 5.05 | 1.01 | 0.86 | 0.94 | 0.87 | 0.98 | 1.03 | 1.16 | 1.41 | 1.15 | 1.39 | 1.19 | 0.76 | 1.63 | 0.67 | 0.72 | 0.76 | 1.21 | 1.51 | 0.81 | 0.81 | 0.61 |
| 5.15 | 0.98 | 0.84 | 0.97 | 0.92 | 1.03 | 0.99 | 1.13 | 1.39 | 1.03 | 1.12 | 1.41 | 0.81 | 1.44 | 0.82 | 0.74 | 0.87 | 1.25 | 1.66 | 0.46 | 0.76 | 0.77 |
| 5.25 | 0.98 | 0.86 | 1.01 | 0.87 | 1.07 | 1.12 | 1.07 | 1.21 | 1.23 | 1.30 | 1.19 | 0.85 | 1.37 | 0.77 | 0.81 | 0.87 | 1.20 | 1.31 | 0.71 | 0.90 | 0.41 |
| 5.35 | 0.97 | 0.87 | 1.06 | 0.89 | 1.03 | 1.12 | 0.94 | 1.20 | 1.23 | 1.20 | 1.11 | 0.83 | 1.29 | 0.74 | 0.67 | 0.93 | 1.29 | 1.41 | 0.65 | 1.01 | 0.79 |
| 5.45 | 0.94 | 0.88 | 1.05 | 0.88 | 1.02 | 1.11 | 1.14 | 1.09 | 1.18 | 1.12 | 1.08 | 0.84 | 1.23 | 0.78 | 0.72 | 0.99 | 1.08 | 1.55 | 0.52 | 1.09 | 0.90 |
| 5.55 | 0.98 | 0.90 | 1.04 | 0.93 | 1.01 | 1.03 | 1.20 | 0.98 | 1.35 | 1.32 | 1.07 | 0.85 | 1.14 | 0.75 | 0.80 | 0.99 | 1.08 | 1.21 | 0.47 | 0.92 | 0.74 |
| 5.65 | 0.98 | 0.94 | 1.05 | 0.93 | 1.06 | 1.07 | 1.19 | 1.00 | 1.22 | 1.14 | 1.22 | 0.88 | 1.02 | 0.82 | 0.80 | 0.98 | 1.19 | 1.09 | 0.71 | 0.66 | 0.58 |
| 5.75 | 0.97 | 0.93 | 1.07 | 0.95 | 1.08 | 1.04 | 1.18 | 0.93 | 1.11 | 1.18 | 1.07 | 0.87 | 1.01 | 0.86 | 0.80 | 0.95 | 1.10 | 1.33 | 0.59 | 1.01 | 0.81 |
| 5.85 | 0.99 | 0.97 | 1.06 | 0.97 | 1.01 | 0.98 | 1.15 | 0.91 | 1.14 | 1.05 | 1.01 | 0.90 | 0.93 | 0.88 | 0.86 | 1.10 | 1.15 | 1.13 | 0.72 | 0.81 | 0.66 |
| 5.95 | 1.00 | 1.02 | 1.05 | 0.99 | 1.03 | 1.04 | 1.07 | 0.96 | 1.22 | 1.00 | 0.97 | 0.89 | 0.98 | 0.82 | 0.82 | 1.04 | 1.10 | 1.14 | 0.55 | 0.83 | 0.67 |

At 1180 K:

| r (Å) | S–S | S–K | S–As | S–Rb | S–Ag | S–Hg | K–K | K–As | K–Rb | K–Ag | K–Hg | As–As | As–Rb | As–Ag | As–Hg | Rb–Rb | Rb–Ag | Rb–Hg | Ag–Ag | Ag–Hg | Hg–Hg |
| --- | --- | --- | --- | --- | --- | --- | --- | --- | --- | --- | --- | --- | --- | --- | --- | --- | --- | --- | --- | --- | --- |
| 1.85 | 0.11 | 0 | 0 | 0 | 0 | 0 | 0 | 0 | 0 | 0 | 0 | 0 | 0 | 0 | 0 | 0 | 0 | 0 | 0 | 0 | 0 |
| 1.95 | 1.21 | 0 | 0.23 | 0 | 0 | 0 | 0 | 0 | 0 | 0 | 0 | 0 | 0 | 0 | 0 | 0 | 0 | 0 | 0 | 0 | 0 |
| 2.05 | 2.60 | 0 | 2.09 | 0 | 0.02 | 0 | 0 | 0 | 0 | 0 | 0 | 0 | 0 | 0 | 0 | 0 | 0 | 0 | 0 | 0 | 0 |
| 2.15 | 1.78 | 0 | 5.44 | 0 | 0.26 | 0.23 | 0 | 0 | 0 | 0 | 0 | 0.01 | 0 | 0 | 0 | 0 | 0 | 0 | 0 | 0 | 0 |
| 2.25 | 0.61 | 0 | 6.94 | 0 | 1.30 | 1.67 | 0 | 0 | 0 | 0 | 0 | 0.03 | 0 | 0 | 0 | 0 | 0 | 0 | 0 | 0 | 0 |
| 2.35 | 0.14 | 0 | 5.37 | 0 | 3.23 | 4.40 | 0 | 0 | 0 | 0 | 0 | 0.11 | 0 | 0.05 | 0.03 | 0 | 0 | 0 | 0 | 0 | 0 |
| 2.45 | 0.04 | 0 | 2.77 | 0 | 3.66 | 4.62 | 0 | 0 | 0 | 0 | 0 | 0.28 | 0 | 0.16 | 0.18 | 0 | 0 | 0 | 0.35 | 0 | 0 |
| 2.55 | 0.02 | 0.03 | 1.28 | 0 | 3.68 | 3.03 | 0 | 0 | 0 | 0 | 0 | 0.18 | 0 | 0.24 | 0.23 | 0 | 0 | 0 | 0.16 | 0 | 0 |
| 2.65 | 0.03 | 0.15 | 0.59 | 0.01 | 2.56 | 1.94 | 0 | 0 | 0 | 0 | 0 | 0.11 | 0 | 0.44 | 0.13 | 0 | 0 | 0 | 0.46 | 0.23 | 0 |
| 2.75 | 0.07 | 0.52 | 0.35 | 0.09 | 1.99 | 1.43 | 0 | 0 | 0 | 0 | 0 | 0.09 | 0 | 0.62 | 0.09 | 0 | 0 | 0 | 1.42 | 0.64 | 0.28 |
| 2.85 | 0.14 | 1.04 | 0.29 | 0.35 | 1.45 | 0.97 | 0 | 0.05 | 0 | 0.10 | 0.06 | 0.12 | 0.02 | 0.72 | 0.17 | 0 | 0.07 | 0 | 1.31 | 1.57 | 0.40 |
| 2.95 | 0.29 | 1.75 | 0.34 | 0.80 | 1.12 | 0.94 | 0 | 0.07 | 0 | 0.15 | 0.09 | 0.36 | 0.04 | 0.92 | 0.27 | 0 | 0.12 | 0 | 1.85 | 1.53 | 0 |
| 3.05 | 0.54 | 2.19 | 0.46 | 1.37 | 1.08 | 0.85 | 0 | 0.17 | 0.03 | 0.46 | 0.08 | 0.58 | 0.11 | 1.22 | 0.61 | 0 | 0.23 | 0.03 | 1.97 | 1.38 | 0 |
| 3.15 | 0.86 | 2.31 | 0.60 | 1.80 | 0.98 | 0.95 | 0.08 | 0.34 | 0 | 0.48 | 0.24 | 0.84 | 0.25 | 1.40 | 1.07 | 0 | 0.27 | 0.13 | 1.40 | 1.88 | 0.54 |
| 3.25 | 1.21 | 2.47 | 0.75 | 2.30 | 0.88 | 0.94 | 0.07 | 0.55 | 0.01 | 0.93 | 0.33 | 0.98 | 0.36 | 1.53 | 1.43 | 0.02 | 0.32 | 0.15 | 1.51 | 1.21 | 1.01 |
| 3.35 | 1.53 | 2.24 | 0.88 | 2.26 | 1.07 | 1.00 | 0.09 | 0.79 | 0.04 | 0.74 | 0.40 | 1.25 | 0.53 | 1.91 | 2.10 | 0.05 | 0.69 | 0.28 | 1.14 | 1.53 | 0.76 |
| 3.45 | 1.69 | 2.04 | 0.95 | 2.25 | 0.93 | 1.12 | 0.16 | 1.00 | 0.15 | 1.07 | 0.67 | 1.38 | 0.67 | 1.97 | 2.36 | 0.02 | 0.94 | 0.43 | 1.07 | 1.66 | 1.25 |
| 3.55 | 1.65 | 1.73 | 0.92 | 2.00 | 0.91 | 1.04 | 0.15 | 1.19 | 0.21 | 1.10 | 0.79 | 1.49 | 0.88 | 2.20 | 2.50 | 0.15 | 0.81 | 0.51 | 1.86 | 1.99 | 1.53 |
| 3.65 | 1.50 | 1.58 | 0.88 | 1.84 | 0.99 | 1.09 | 0.34 | 1.32 | 0.18 | 0.94 | 1.06 | 1.49 | 0.98 | 2.09 | 2.71 | 0.14 | 1.22 | 0.62 | 1.44 | 1.09 | 1.52 |
| 3.75 | 1.30 | 1.44 | 0.78 | 1.72 | 1.01 | 0.98 | 0.28 | 1.49 | 0.24 | 1.31 | 0.91 | 1.46 | 1.21 | 2.06 | 2.42 | 0.19 | 1.06 | 0.89 | 1.22 | 1.71 | 1.29 |
| 3.85 | 1.12 | 1.24 | 0.70 | 1.58 | 0.95 | 0.97 | 0.50 | 1.70 | 0.24 | 1.13 | 1.19 | 1.20 | 1.34 | 1.89 | 2.20 | 0.29 | 1.36 | 0.85 | 1.01 | 1.65 | 1.08 |
| 3.95 | 1.01 | 1.15 | 0.65 | 1.34 | 0.98 | 0.87 | 0.38 | 1.75 | 0.38 | 1.28 | 1.30 | 1.07 | 1.52 | 1.66 | 1.75 | 0.34 | 1.74 | 1.01 | 1.37 | 1.70 | 1.57 |
| 4.05 | 0.93 | 1.04 | 0.63 | 1.21 | 0.85 | 0.97 | 0.45 | 1.72 | 0.57 | 1.20 | 1.33 | 0.89 | 1.54 | 1.36 | 1.50 | 0.39 | 1.28 | 1.10 | 1.04 | 1.59 | 1.82 |
| 4.15 | 0.87 | 1.03 | 0.64 | 1.15 | 0.84 | 0.83 | 0.73 | 1.85 | 0.46 | 1.43 | 1.28 | 0.78 | 1.55 | 1.17 | 1.20 | 0.46 | 1.25 | 1.11 | 1.17 | 1.83 | 1.18 |
| 4.25 | 0.87 | 0.94 | 0.62 | 1.07 | 0.88 | 0.80 | 0.69 | 1.89 | 0.58 | 1.49 | 1.23 | 0.73 | 1.61 | 1.30 | 1.10 | 0.56 | 1.11 | 1.43 | 0.94 | 1.38 | 1.12 |
| 4.35 | 0.85 | 0.93 | 0.67 | 1.04 | 0.83 | 0.82 | 0.83 | 1.79 | 0.83 | 1.51 | 1.27 | 0.73 | 1.69 | 0.97 | 0.90 | 0.83 | 1.18 | 1.20 | 0.62 | 1.49 | 0.73 |
| 4.45 | 0.86 | 0.90 | 0.69 | 0.98 | 0.76 | 0.84 | 0.88 | 1.82 | 0.67 | 1.31 | 1.08 | 0.75 | 1.65 | 0.92 | 0.83 | 0.86 | 1.05 | 1.21 | 0.59 | 1.40 | 1.02 |
| 4.55 | 0.90 | 0.92 | 0.72 | 0.95 | 0.84 | 0.80 | 0.80 | 1.76 | 0.84 | 1.28 | 1.22 | 0.77 | 1.65 | 0.78 | 0.89 | 0.85 | 1.36 | 1.30 | 0.77 | 1.08 | 0.98 |
| 4.65 | 0.90 | 0.90 | 0.76 | 0.95 | 0.89 | 0.81 | 1.02 | 1.63 | 0.97 | 1.28 | 1.53 | 0.78 | 1.59 | 0.84 | 0.80 | 0.76 | 1.50 | 1.48 | 0.64 | 1.16 | 1.18 |
| 4.75 | 0.95 | 0.92 | 0.80 | 0.89 | 0.89 | 0.89 | 1.15 | 1.50 | 0.85 | 1.42 | 1.50 | 0.75 | 1.63 | 0.77 | 0.81 | 0.79 | 1.30 | 1.24 | 0.52 | 0.99 | 0.90 |
| 4.85 | 0.96 | 0.90 | 0.84 | 0.91 | 0.85 | 0.87 | 1.02 | 1.44 | 0.99 | 1.18 | 1.30 | 0.73 | 1.46 | 0.81 | 0.72 | 0.88 | 1.34 | 1.16 | 0.41 | 1.22 | 0.86 |
| 4.95 | 0.99 | 0.87 | 0.90 | 0.93 | 0.94 | 0.89 | 1.21 | 1.47 | 0.92 | 1.35 | 1.27 | 0.76 | 1.50 | 0.84 | 0.78 | 0.79 | 1.15 | 1.28 | 0.91 | 1.41 | 0.82 |
| 5.05 | 0.97 | 0.86 | 0.94 | 0.88 | 0.91 | 0.94 | 1.11 | 1.35 | 0.99 | 1.23 | 1.31 | 0.86 | 1.43 | 0.74 | 0.81 | 1.21 | 1.29 | 1.05 | 0.63 | 1.02 | 0.71 |
| 5.15 | 0.99 | 0.84 | 1.01 | 0.92 | 0.97 | 1.01 | 0.88 | 1.37 | 1.02 | 1.16 | 1.45 | 0.79 | 1.37 | 0.81 | 0.73 | 0.99 | 1.16 | 1.14 | 0.65 | 0.92 | 0.72 |
| 5.25 | 0.99 | 0.88 | 1.03 | 0.87 | 1.07 | 1.05 | 1.24 | 1.31 | 0.99 | 1.16 | 1.31 | 0.77 | 1.33 | 0.81 | 0.83 | 1.11 | 1.26 | 1.06 | 0.43 | 1.16 | 0.81 |
| 5.35 | 0.97 | 0.88 | 1.10 | 0.91 | 1.02 | 1.00 | 0.98 | 1.12 | 1.04 | 1.17 | 1.40 | 0.90 | 1.21 | 0.68 | 0.78 | 1.23 | 1.26 | 1.24 | 0.52 | 1.06 | 0.67 |
| 5.45 | 0.98 | 0.92 | 1.10 | 0.90 | 1.06 | 1.05 | 1.08 | 1.07 | 1.13 | 1.19 | 1.19 | 0.86 | 1.16 | 0.83 | 0.81 | 1.13 | 1.31 | 1.26 | 0.64 | 1.20 | 0.83 |
| 5.55 | 0.97 | 0.94 | 1.09 | 0.92 | 1.03 | 1.07 | 0.96 | 0.99 | 1.23 | 1.02 | 1.31 | 0.84 | 1.09 | 0.79 | 0.91 | 1.16 | 1.22 | 0.98 | 0.52 | 0.85 | 0.66 |
| 5.65 | 0.96 | 0.93 | 1.06 | 0.91 | 1.08 | 1.00 | 1.18 | 0.99 | 1.11 | 1.09 | 1.29 | 0.91 | 1.09 | 0.79 | 0.82 | 1.08 | 1.06 | 0.98 | 0.50 | 1.05 | 0.83 |
| 5.75 | 0.98 | 0.94 | 1.06 | 0.92 | 1.07 | 0.97 | 1.19 | 0.97 | 1.10 | 1.03 | 1.45 | 0.88 | 1.02 | 0.87 | 0.91 | 1.19 | 1.07 | 1.00 | 0.68 | 1.13 | 0.81 |
| 5.85 | 0.99 | 0.97 | 1.07 | 0.96 | 1.03 | 0.93 | 1.12 | 0.91 | 1.11 | 0.91 | 1.03 | 0.87 | 1.03 | 0.82 | 0.85 | 1.10 | 0.92 | 1.15 | 0.37 | 1.01 | 0.93 |
| 5.95 | 1.00 | 1.00 | 1.06 | 0.97 | 0.97 | 1.01 | 1.09 | 0.94 | 1.15 | 0.89 | 0.99 | 0.93 | 0.95 | 0.85 | 0.84 | 1.23 | 0.99 | 0.87 | 0.48 | 1.14 | 0.51 |

At 1320 K:

| r (Å) | S–S | S–K | S–As | S–Rb | S–Ag | S–Hg | K–K | K–As | K–Rb | K–Ag | K–Hg | As–As | As–Rb | As–Ag | As–Hg | Rb–Rb | Rb–Ag | Rb–Hg | Ag–Ag | Ag–Hg | Hg–Hg |
| --- | --- | --- | --- | --- | --- | --- | --- | --- | --- | --- | --- | --- | --- | --- | --- | --- | --- | --- | --- | --- | --- |
| 1.75 | 0.01 | 0 | 0 | 0 | 0 | 0 | 0 | 0 | 0 | 0 | 0 | 0 | 0 | 0 | 0 | 0 | 0 | 0 | 0 | 0 | 0 |
| 1.85 | 0.21 | 0 | 0.01 | 0 | 0 | 0 | 0 | 0 | 0 | 0 | 0 | 0 | 0 | 0 | 0 | 0 | 0 | 0 | 0 | 0 | 0 |
| 1.95 | 1.44 | 0 | 0.44 | 0 | 0 | 0 | 0 | 0 | 0 | 0 | 0 | 0 | 0 | 0 | 0 | 0 | 0 | 0 | 0 | 0 | 0 |
| 2.05 | 2.46 | 0 | 2.65 | 0 | 0.01 | 0.01 | 0 | 0 | 0 | 0 | 0 | 0 | 0 | 0 | 0 | 0 | 0 | 0 | 0 | 0 | 0 |
| 2.15 | 1.76 | 0 | 5.49 | 0 | 0.28 | 0.30 | 0 | 0 | 0 | 0 | 0 | 0.01 | 0 | 0 | 0 | 0 | 0 | 0 | 0 | 0 | 0 |
| 2.25 | 0.69 | 0 | 6.43 | 0 | 1.38 | 2.21 | 0 | 0 | 0 | 0 | 0 | 0.07 | 0 | 0 | 0 | 0 | 0 | 0 | 0 | 0 | 0 |
| 2.35 | 0.19 | 0 | 4.88 | 0 | 3.28 | 4.16 | 0 | 0 | 0 | 0 | 0 | 0.22 | 0 | 0.05 | 0 | 0 | 0 | 0 | 0.20 | 0 | 0.20 |
| 2.45 | 0.06 | 0.01 | 2.79 | 0 | 3.82 | 4.19 | 0 | 0 | 0 | 0 | 0 | 0.44 | 0 | 0.25 | 0.11 | 0 | 0 | 0 | 0 | 0.09 | 0.37 |
| 2.55 | 0.04 | 0.05 | 1.28 | 0 | 3.59 | 3.00 | 0 | 0 | 0 | 0 | 0 | 0.44 | 0 | 0.33 | 0.16 | 0 | 0 | 0 | 0.86 | 0.34 | 1.53 |
| 2.65 | 0.05 | 0.18 | 0.69 | 0.04 | 2.60 | 2.05 | 0 | 0 | 0 | 0.04 | 0 | 0.33 | 0 | 0.47 | 0.25 | 0 | 0 | 0 | 1.58 | 0.86 | 0.96 |
| 2.75 | 0.09 | 0.60 | 0.41 | 0.15 | 2.04 | 1.14 | 0 | 0.01 | 0 | 0.04 | 0 | 0.20 | 0.01 | 0.96 | 0.21 | 0 | 0 | 0 | 1.18 | 1.10 | 0.73 |
| 2.85 | 0.17 | 1.18 | 0.38 | 0.40 | 1.44 | 1.08 | 0.03 | 0.05 | 0 | 0.07 | 0 | 0.27 | 0.01 | 0.95 | 0.32 | 0 | 0.07 | 0 | 2.05 | 1.91 | 1.09 |
| 2.95 | 0.31 | 1.70 | 0.39 | 0.91 | 1.31 | 0.92 | 0 | 0.14 | 0 | 0.16 | 0.23 | 0.36 | 0.07 | 1.22 | 0.37 | 0 | 0.09 | 0.03 | 2.54 | 1.66 | 0.64 |
| 3.05 | 0.55 | 2.20 | 0.50 | 1.34 | 1.19 | 0.87 | 0.03 | 0.26 | 0.05 | 0.21 | 0.24 | 0.61 | 0.13 | 1.32 | 0.57 | 0 | 0.48 | 0.15 | 2.03 | 1.78 | 1.31 |
| 3.15 | 0.85 | 2.29 | 0.60 | 1.99 | 0.98 | 0.95 | 0.06 | 0.43 | 0.03 | 0.47 | 0.39 | 0.82 | 0.30 | 1.61 | 0.93 | 0 | 0.39 | 0.08 | 2.24 | 2.02 | 1.12 |
| 3.25 | 1.16 | 2.27 | 0.70 | 2.09 | 1.09 | 1.06 | 0.03 | 0.61 | 0.10 | 0.81 | 0.47 | 1.10 | 0.43 | 1.74 | 1.46 | 0.05 | 0.37 | 0.18 | 1.47 | 2.06 | 1.58 |
| 3.35 | 1.48 | 2.14 | 0.78 | 2.26 | 1.01 | 0.94 | 0.05 | 0.84 | 0.03 | 0.79 | 0.64 | 1.22 | 0.59 | 2.15 | 1.91 | 0.05 | 0.84 | 0.44 | 2.09 | 1.44 | 1.98 |
| 3.45 | 1.60 | 2.02 | 0.85 | 2.10 | 0.96 | 1.07 | 0.12 | 0.98 | 0.08 | 1.02 | 0.65 | 1.27 | 0.76 | 2.12 | 1.96 | 0.19 | 0.72 | 0.47 | 1.77 | 1.77 | 2.24 |
| 3.55 | 1.62 | 1.77 | 0.93 | 2.00 | 0.99 | 1.01 | 0.26 | 1.14 | 0.12 | 0.95 | 0.95 | 1.43 | 1.00 | 2.12 | 2.08 | 0.09 | 0.79 | 0.86 | 2.56 | 1.68 | 1.41 |
| 3.65 | 1.46 | 1.61 | 0.86 | 1.88 | 0.94 | 1.05 | 0.50 | 1.21 | 0.17 | 1.00 | 1.13 | 1.46 | 1.15 | 2.02 | 2.20 | 0.15 | 1.00 | 0.90 | 1.34 | 2.00 | 1.33 |
| 3.75 | 1.32 | 1.41 | 0.82 | 1.59 | 1.08 | 1.01 | 0.37 | 1.55 | 0.30 | 1.20 | 1.30 | 1.35 | 1.21 | 2.09 | 2.06 | 0.26 | 1.05 | 0.85 | 1.74 | 1.74 | 2.53 |
| 3.85 | 1.16 | 1.31 | 0.77 | 1.42 | 0.99 | 1.03 | 0.34 | 1.43 | 0.26 | 0.79 | 1.01 | 1.16 | 1.29 | 1.84 | 1.86 | 0.30 | 1.07 | 1.37 | 1.57 | 1.84 | 1.58 |
| 3.95 | 1.02 | 1.20 | 0.72 | 1.29 | 0.91 | 0.92 | 0.64 | 1.51 | 0.48 | 1.21 | 1.10 | 1.02 | 1.58 | 1.64 | 1.69 | 0.28 | 1.12 | 1.10 | 1.99 | 1.81 | 1.64 |
| 4.05 | 0.93 | 1.09 | 0.68 | 1.21 | 0.88 | 0.86 | 0.57 | 1.62 | 0.54 | 1.32 | 0.94 | 0.89 | 1.54 | 1.54 | 1.31 | 0.44 | 1.34 | 1.06 | 0.88 | 1.63 | 1.29 |
| 4.15 | 0.90 | 1.02 | 0.70 | 1.13 | 0.83 | 0.85 | 0.61 | 1.77 | 0.53 | 1.19 | 1.42 | 0.84 | 1.56 | 1.28 | 1.18 | 0.48 | 1.08 | 1.16 | 1.55 | 1.71 | 0.97 |
| 4.25 | 0.88 | 0.99 | 0.69 | 1.06 | 0.83 | 0.93 | 0.58 | 1.80 | 0.67 | 1.29 | 1.31 | 0.77 | 1.58 | 1.25 | 1.01 | 0.54 | 1.02 | 1.26 | 1.42 | 1.42 | 0.86 |
| 4.35 | 0.89 | 0.94 | 0.72 | 1.04 | 0.82 | 0.82 | 0.78 | 1.78 | 0.65 | 1.08 | 1.26 | 0.72 | 1.46 | 1.04 | 0.93 | 0.48 | 1.04 | 1.46 | 1.59 | 1.26 | 0.76 |
| 4.45 | 0.87 | 0.91 | 0.73 | 1.05 | 0.80 | 0.75 | 0.76 | 1.57 | 0.78 | 0.91 | 1.18 | 0.70 | 1.66 | 0.97 | 0.87 | 0.64 | 1.25 | 1.54 | 1.46 | 1.46 | 0.62 |
| 4.55 | 0.89 | 0.94 | 0.74 | 0.99 | 0.83 | 0.83 | 1.07 | 1.61 | 0.89 | 1.26 | 1.08 | 0.69 | 1.56 | 0.93 | 0.84 | 0.90 | 1.21 | 1.39 | 1.02 | 0.97 | 1.23 |
| 4.65 | 0.92 | 0.91 | 0.79 | 0.94 | 0.82 | 0.81 | 0.87 | 1.44 | 0.92 | 1.31 | 1.37 | 0.67 | 1.57 | 0.98 | 0.74 | 0.78 | 1.28 | 1.44 | 1.49 | 0.95 | 0.88 |
| 4.75 | 0.93 | 0.90 | 0.82 | 0.93 | 0.89 | 0.89 | 1.22 | 1.58 | 0.84 | 1.03 | 1.33 | 0.72 | 1.48 | 0.79 | 0.97 | 0.84 | 1.22 | 1.16 | 0.84 | 1.16 | 0.79 |
| 4.85 | 0.98 | 0.89 | 0.88 | 0.94 | 0.84 | 0.87 | 1.19 | 1.46 | 0.93 | 1.05 | 1.31 | 0.80 | 1.39 | 0.82 | 0.97 | 0.78 | 1.17 | 1.24 | 0.76 | 1.09 | 0.80 |
| 4.95 | 0.99 | 0.90 | 0.93 | 0.94 | 0.91 | 0.92 | 1.14 | 1.37 | 0.94 | 1.10 | 1.07 | 0.80 | 1.43 | 0.66 | 0.87 | 0.92 | 1.30 | 1.42 | 1.09 | 1.11 | 0.77 |
| 5.05 | 1.00 | 0.93 | 0.93 | 0.96 | 0.90 | 1.01 | 0.96 | 1.28 | 1.12 | 1.17 | 1.19 | 0.77 | 1.43 | 0.80 | 0.76 | 1.05 | 1.24 | 1.11 | 1.04 | 0.65 | 0.74 |
| 5.15 | 0.97 | 0.85 | 0.99 | 0.89 | 0.92 | 0.93 | 0.90 | 1.23 | 1.05 | 1.17 | 1.27 | 0.89 | 1.43 | 0.78 | 0.83 | 0.92 | 1.30 | 1.34 | 0.59 | 1.15 | 0.76 |
| 5.25 | 0.97 | 0.88 | 1.02 | 0.87 | 1.01 | 1.00 | 1.35 | 1.19 | 1.07 | 1.09 | 1.20 | 0.88 | 1.40 | 0.66 | 0.84 | 0.92 | 1.30 | 1.23 | 1.09 | 1.13 | 0.84 |
| 5.35 | 0.96 | 0.91 | 1.04 | 0.89 | 1.04 | 1.01 | 1.18 | 1.15 | 1.05 | 1.03 | 1.10 | 0.92 | 1.31 | 0.84 | 0.92 | 0.93 | 1.31 | 1.17 | 0.81 | 1.03 | 0.62 |
| 5.45 | 0.97 | 0.93 | 1.07 | 0.93 | 0.99 | 1.01 | 1.13 | 1.05 | 1.11 | 1.16 | 0.97 | 0.89 | 1.25 | 0.88 | 0.82 | 0.94 | 1.16 | 1.13 | 0.71 | 0.92 | 0.78 |
| 5.55 | 0.99 | 0.91 | 1.08 | 0.91 | 1.01 | 1.02 | 0.95 | 1.08 | 1.20 | 1.07 | 1.06 | 0.93 | 1.09 | 0.81 | 0.92 | 0.87 | 1.19 | 1.16 | 0.79 | 1.06 | 0.69 |
| 5.65 | 0.95 | 0.94 | 1.06 | 0.97 | 1.01 | 1.00 | 1.30 | 0.94 | 1.05 | 1.12 | 0.90 | 0.92 | 1.07 | 0.91 | 0.85 | 0.99 | 1.34 | 1.03 | 0.90 | 1.15 | 0.80 |
| 5.75 | 1.00 | 0.97 | 1.04 | 0.97 | 0.96 | 1.02 | 1.39 | 0.91 | 1.12 | 1.07 | 1.07 | 0.93 | 1.02 | 0.93 | 0.91 | 1.08 | 1.28 | 1.30 | 1.18 | 0.94 | 0.74 |
| 5.85 | 0.98 | 0.97 | 1.06 | 0.94 | 1.00 | 0.96 | 1.13 | 0.92 | 1.35 | 1.02 | 1.13 | 0.95 | 0.96 | 0.88 | 1.01 | 1.11 | 1.29 | 1.14 | 0.78 | 0.96 | 0.42 |
| 5.95 | 1.01 | 1.00 | 1.03 | 0.95 | 1.01 | 0.97 | 1.19 | 0.84 | 1.15 | 1.00 | 0.89 | 0.93 | 1.03 | 0.98 | 0.93 | 1.04 | 1.08 | 1.04 | 1.13 | 1.00 | 0.69 |

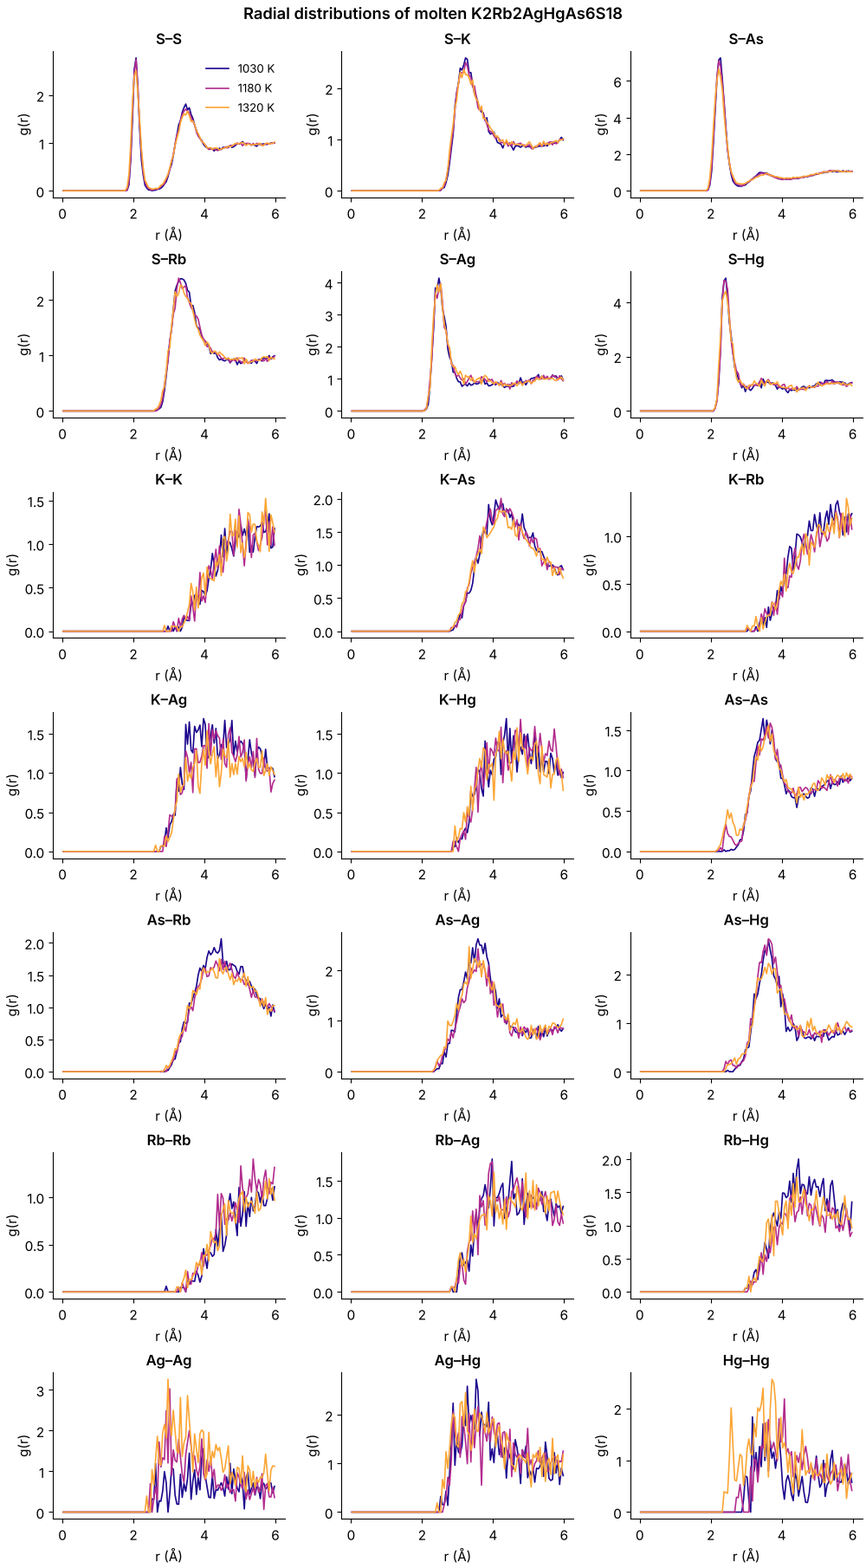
The radial distribution of each pair of elements in molten K2Rb2AgHgAs6S18, at 1030, 1180 and 1320 K.

The number of neighbours is the integral of 4πr²ρ g(r) out to the minimum after the first peak, on the finer steps. A peak under 0.8 doesn't count, and a pair is left out unless g(r), smoothed, then falls to under 1 and under 0.6 of the peak within the range gathered.

| T (K) | Pair | Peak (Å) | Height | Minimum (Å) | Of the second round the first | Of the first round the second |
| --- | --- | --- | --- | --- | --- | --- |
| 1030 | S–S | 2.08 | 2.8 | 2.55 | 0.61 | 0.61 |
| 1180 | S–S | 2.08 | 2.7 | 2.55 | 0.63 | 0.63 |
| 1320 | S–S | 2.08 | 2.5 | 2.60 | 0.63 | 0.63 |
| 1030 | S–K | 3.23 | 2.6 | 4.60 | 0.90 | 8.08 |
| 1180 | S–K | 3.23 | 2.5 | 5.15 | 1.15 | 10.39 |
| 1320 | S–K | 3.18 | 2.4 | 5.20 | 1.15 | 10.31 |
| 1030 | S–As | 2.27 | 7.3 | 2.85 | 1.00 | 3.00 |
| 1180 | S–As | 2.23 | 7.1 | 2.90 | 0.99 | 2.96 |
| 1320 | S–As | 2.23 | 6.6 | 2.90 | 0.95 | 2.85 |
| 1030 | S–Rb | 3.33 | 2.4 | 5.05 | 1.14 | 10.29 |
| 1180 | S–Rb | 3.28 | 2.4 | 5.30 | 1.25 | 11.28 |
| 1320 | S–Rb | 3.33 | 2.3 | 5.25 | 1.17 | 10.56 |
| 1030 | S–Ag | 2.48 | 4.1 | 4.35 | 0.36 | 6.44 |
| 1180 | S–Ag | 2.53 | 4.0 | 4.45 | 0.39 | 6.98 |
| 1320 | S–Ag | 2.53 | 4.0 | 4.45 | 0.38 | 6.82 |
| 1030 | S–Hg | 2.43 | 4.9 | 4.20 | 0.33 | 6.02 |
| 1180 | S–Hg | 2.38 | 4.8 | 4.25 | 0.35 | 6.22 |
| 1320 | S–Hg | 2.43 | 4.4 | 4.35 | 0.35 | 6.28 |
| 1030 | K–As | 4.08 | 2.0 | 5.85 | 5.80 | 1.93 |
| 1030 | As–As | 3.48 | 1.6 | 4.45 | 1.64 | 1.64 |
| 1180 | As–As | 3.68 | 1.6 | 4.40 | 1.57 | 1.57 |
| 1320 | As–As | 3.62 | 1.6 | 4.65 | 1.78 | 1.78 |
| 1030 | As–Ag | 3.58 | 2.6 | 5.05 | 0.63 | 3.77 |
| 1180 | As–Ag | 3.58 | 2.4 | 5.35 | 0.63 | 3.80 |
| 1320 | As–Ag | 3.48 | 2.2 | 5.00 | 0.55 | 3.31 |
| 1030 | As–Hg | 3.62 | 2.7 | 4.95 | 0.50 | 2.98 |
| 1180 | As–Hg | 3.62 | 2.7 | 4.90 | 0.52 | 3.12 |
| 1320 | As–Hg | 3.62 | 2.2 | 5.10 | 0.52 | 3.10 |
| 1030 | Ag–Ag | 3.98 | 1.6 | 4.20 | 0.17 | 0.17 |
| 1030 | Hg–Hg | 3.48 | 1.7 | 4.75 | 0.25 | 0.25 |

The same integral, out to about a covalent bond's length, shows bonds between elements that were given negative nominal charges, which those charges don't allow for. The crystal's are counted for as many atoms. All runs began from one melt, so any beyond the crystal's may have formed while that was made.

| T (K) | Pair | Within (Å) | Bonds in the box |
| --- | --- | --- | --- |
| crystal at rest | S–S | 2.40 | 66.0 |
| 1030 | S–S | 2.40 | 65.9 |
| 1180 | S–S | 2.40 | 67.0 |
| 1320 | S–S | 2.40 | 67.2 |

## Diffusion

The mean squared displacement of S, in Å²:

| Time (ps) | 1030 K | 1180 K | 1320 K |
| --- | --- | --- | --- |
| 0.1 | 0.33 | 0.39 | 0.46 |
| 0.2 | 0.72 | 0.86 | 1.09 |
| 0.3 | 1.09 | 1.32 | 1.73 |
| 0.4 | 1.42 | 1.75 | 2.34 |
| 0.7 | 2.22 | 2.83 | 4.01 |
| 1.2 | 3.21 | 4.22 | 6.39 |
| 1.9 | 4.28 | 5.79 | 9.27 |
| 3.1 | 5.70 | 8.01 | 13.62 |
| 5.0 | 7.57 | 11.23 | 19.73 |
| 7.5 | 9.87 | 15.11 | 27.40 |
| 10.0 | 12.04 | 18.30 | 34.67 |
| 12.5 | 13.76 | 21.55 | 42.14 |
| 15.0 | 15.52 | 25.14 | 50.12 |
| 17.5 | 17.36 | 27.96 | 57.04 |
| 20.0 | 19.25 | 30.68 | 63.35 |

The mean squared displacement of K, in Å²:

| Time (ps) | 1030 K | 1180 K | 1320 K |
| --- | --- | --- | --- |
| 0.1 | 0.51 | 0.57 | 0.66 |
| 0.2 | 1.30 | 1.47 | 1.77 |
| 0.3 | 1.91 | 2.19 | 2.75 |
| 0.4 | 2.38 | 2.79 | 3.61 |
| 0.7 | 3.56 | 4.27 | 5.93 |
| 1.2 | 5.19 | 6.32 | 9.34 |
| 1.9 | 7.17 | 8.94 | 13.91 |
| 3.1 | 10.10 | 13.02 | 21.65 |
| 5.0 | 14.51 | 19.08 | 33.27 |
| 7.5 | 20.43 | 27.05 | 49.74 |
| 10.0 | 25.83 | 34.16 | 65.57 |
| 12.5 | 31.98 | 41.09 | 82.05 |
| 15.0 | 38.72 | 48.92 | 97.75 |
| 17.5 | 44.68 | 56.00 | 110.75 |
| 20.0 | 50.96 | 62.33 | 124.49 |

The mean squared displacement of As, in Å²:

| Time (ps) | 1030 K | 1180 K | 1320 K |
| --- | --- | --- | --- |
| 0.1 | 0.19 | 0.22 | 0.25 |
| 0.2 | 0.47 | 0.54 | 0.66 |
| 0.3 | 0.74 | 0.88 | 1.11 |
| 0.4 | 0.99 | 1.19 | 1.56 |
| 0.7 | 1.59 | 2.00 | 2.85 |
| 1.2 | 2.33 | 3.04 | 4.71 |
| 1.9 | 3.14 | 4.21 | 7.02 |
| 3.1 | 4.24 | 5.94 | 10.59 |
| 5.0 | 5.71 | 8.66 | 15.94 |
| 7.5 | 7.60 | 12.06 | 23.08 |
| 10.0 | 9.53 | 15.11 | 30.01 |
| 12.5 | 11.10 | 18.40 | 36.93 |
| 15.0 | 12.49 | 21.72 | 43.85 |
| 17.5 | 14.13 | 24.29 | 49.76 |
| 20.0 | 15.98 | 27.06 | 55.21 |

The mean squared displacement of Rb, in Å²:

| Time (ps) | 1030 K | 1180 K | 1320 K |
| --- | --- | --- | --- |
| 0.1 | 0.26 | 0.29 | 0.35 |
| 0.2 | 0.81 | 0.93 | 1.11 |
| 0.3 | 1.36 | 1.61 | 1.95 |
| 0.4 | 1.83 | 2.24 | 2.76 |
| 0.7 | 2.89 | 3.79 | 4.91 |
| 1.2 | 4.23 | 5.85 | 8.08 |
| 1.9 | 5.76 | 8.42 | 12.22 |
| 3.1 | 8.00 | 12.51 | 18.96 |
| 5.0 | 11.58 | 18.87 | 30.17 |
| 7.5 | 16.64 | 26.90 | 45.77 |
| 10.0 | 21.30 | 35.51 | 61.75 |
| 12.5 | 26.89 | 42.96 | 77.02 |
| 15.0 | 32.40 | 49.55 | 93.73 |
| 17.5 | 37.14 | 57.86 | 109.68 |
| 20.0 | 43.69 | 65.09 | 124.83 |

The mean squared displacement of Ag, in Å²:

| Time (ps) | 1030 K | 1180 K | 1320 K |
| --- | --- | --- | --- |
| 0.1 | 0.20 | 0.22 | 0.25 |
| 0.2 | 0.63 | 0.70 | 0.82 |
| 0.3 | 1.11 | 1.26 | 1.49 |
| 0.4 | 1.56 | 1.81 | 2.18 |
| 0.7 | 2.60 | 3.21 | 4.10 |
| 1.2 | 3.77 | 4.90 | 6.96 |
| 1.9 | 5.03 | 6.92 | 10.63 |
| 3.1 | 6.96 | 10.10 | 16.72 |
| 5.0 | 10.07 | 14.98 | 26.48 |
| 7.5 | 13.73 | 22.40 | 39.49 |
| 10.0 | 17.65 | 29.88 | 50.55 |
| 12.5 | 21.04 | 38.90 | 59.72 |
| 15.0 | 24.38 | 49.47 | 70.79 |
| 17.5 | 28.61 | 58.43 | 82.37 |
| 20.0 | 31.98 | 68.30 | 94.25 |

The mean squared displacement of Hg, in Å²:

| Time (ps) | 1030 K | 1180 K | 1320 K |
| --- | --- | --- | --- |
| 0.1 | 0.11 | 0.12 | 0.14 |
| 0.2 | 0.38 | 0.41 | 0.49 |
| 0.3 | 0.70 | 0.76 | 0.92 |
| 0.4 | 1.04 | 1.14 | 1.39 |
| 0.7 | 1.91 | 2.13 | 2.79 |
| 1.2 | 2.92 | 3.30 | 4.94 |
| 1.9 | 4.03 | 4.63 | 7.68 |
| 3.1 | 5.56 | 6.72 | 11.91 |
| 5.0 | 7.09 | 9.33 | 17.81 |
| 7.5 | 8.44 | 12.53 | 25.59 |
| 10.0 | 9.92 | 14.86 | 33.22 |
| 12.5 | 11.52 | 16.81 | 40.33 |
| 15.0 | 13.46 | 19.44 | 49.12 |
| 17.5 | 14.41 | 21.42 | 54.14 |
| 20.0 | 17.09 | 23.90 | 58.51 |

D is a sixth of the slope between a tenth and four tenths of the run, with an error from resampling the atoms. The table has it in 10⁻⁵ cm²/s, which is a tenth of an Å²/ps.

| Element | 1030 K | 1180 K | 1320 K |
| --- | --- | --- | --- |
| S | 1.27 ± 0.06 | 2.16 ± 0.09 | 4.88 ± 0.24 |
| K | 4.05 ± 0.60 | 4.81 ± 0.41 | 10.16 ± 1.37 |
| As | 1.11 ± 0.07 | 2.05 ± 0.14 | 4.39 ± 0.35 |
| Rb | 3.52 ± 0.52 | 5.10 ± 0.55 | 10.54 ± 1.16 |
| Ag | 2.43 ± 0.43 | 5.97 ± 1.81 | 7.34 ± 1.42 |
| Hg | 1.08 ± 0.18 | 1.57 ± 0.17 | 4.63 ± 0.72 |

## Viscosity

The viscosity is V/kT times the integral of a shear stress's correlation with itself. Five independent shear stresses were followed, each in two halves of the run, and the error is the standard error of those ten. The table has the integral in mPa s against its upper limit.

| Limit (ps) | 1030 K | 1180 K | 1320 K |
| --- | --- | --- | --- |
| 0.2 | 0.63 ± 0.05 | 0.60 ± 0.03 | 0.49 ± 0.03 |
| 0.4 | 0.83 ± 0.08 | 0.76 ± 0.05 | 0.58 ± 0.04 |
| 0.6 | 1.00 ± 0.12 | 0.84 ± 0.07 | 0.61 ± 0.04 |
| 0.8 | 1.10 ± 0.13 | 0.90 ± 0.08 | 0.65 ± 0.06 |
| 1.0 | 1.23 ± 0.16 | 1.00 ± 0.10 | 0.68 ± 0.06 |
| 1.2 | 1.30 ± 0.17 | 1.03 ± 0.13 | 0.73 ± 0.07 |
| 1.4 | 1.38 ± 0.19 | 1.03 ± 0.15 | 0.75 ± 0.08 |
| 1.6 | 1.45 ± 0.20 | 1.03 ± 0.17 | 0.78 ± 0.08 |
| 1.8 | 1.53 ± 0.21 | 1.08 ± 0.19 | 0.84 ± 0.10 |
| 2.0 | 1.58 ± 0.23 | 1.12 ± 0.21 | 0.86 ± 0.11 |
| 2.2 | 1.65 ± 0.25 | 1.14 ± 0.23 | 0.86 ± 0.12 |
| 2.4 | 1.70 ± 0.28 | 1.17 ± 0.25 | 0.86 ± 0.12 |
| 2.6 | 1.74 ± 0.30 | 1.20 ± 0.26 | 0.89 ± 0.12 |
| 2.8 | 1.80 ± 0.32 | 1.29 ± 0.27 | 0.90 ± 0.13 |
| 3.0 | 1.81 ± 0.34 | 1.31 ± 0.29 | 0.92 ± 0.13 |
| 3.2 | 1.81 ± 0.35 | 1.31 ± 0.29 | 0.95 ± 0.12 |
| 3.4 | 1.81 ± 0.36 | 1.35 ± 0.31 | 0.96 ± 0.13 |
| 3.6 | 1.80 ± 0.39 | 1.41 ± 0.33 | 1.01 ± 0.13 |
| 3.8 | 1.81 ± 0.39 | 1.46 ± 0.36 | 1.03 ± 0.15 |
| 4.0 | 1.86 ± 0.41 | 1.50 ± 0.38 | 1.05 ± 0.15 |

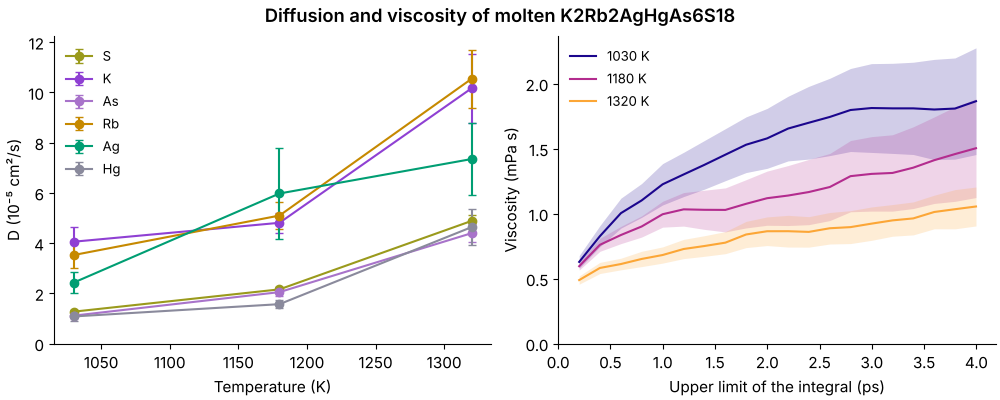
Each element's diffusion coefficient in molten K2Rb2AgHgAs6S18 against temperature (left), and the Green–Kubo integral of its shear stress with its standard error (right). Its noise grows with the limit, so a viscosity is read from the first stretch that rises by under 15%, if there is one, and leaves out any later drift.

Noise grows with the limit, so the value taken is the mean over the first stretch, from 0.6, 1, 1.4 or 2 ps to twice that, in which the integral rises by under 15%. Half that stretch's change is added to its error in quadrature. Failing such a stretch the last is used, and gives only a lower limit if the rise is larger than the error. At 1030 K it is 1.76 ± 0.36 mPa s, from 2 to 4 ps. At 1180 K it is 1.05 ± 0.17 mPa s, from 1 to 2 ps. At 1320 K it is over 0.94 ± 0.16 mPa s, from 2 to 4 ps.
